# The statistical mechanics of Lu2Cr3I12F3

The nominal charges in Lu2Cr3I12F3 are Lu +3, Cr +3, I -1 and F -1. This works out the orderings within each of its polymorphs, which polymorph is lowest at each temperature, and whether it would split into other compounds. These energies come from a learned interatomic potential, not from DFT, and are for static structures at zero pressure. Heights are in meV per atom above the lowest state that the search found. A structure is given by its space group, its conventional cell in Å and degrees, and one atom of each site, with its Wyckoff position and fractional coordinates. Wave vectors and meshes refer to the primitive cell that was calculated, which isn't always the one printed. An atom's neighbours are those within 1.2 times the distance of its nearest, with each distance scaled by the two atoms' covalent radii, and any within the sum of those radii.

## Exchanges

The energy in eV to exchange two atoms and relax, from the cheapest to the dearest exchange tried:
In S2, in a cell of 40 atoms: F with I, 0.19 to 0.97; Cr with Lu, 1.09 to 1.26.
In S3, in a cell of 40 atoms: F with I, 0.08 to 1.00; Cr with Lu, 1.06 to 1.26.
In S4, in a cell of 40 atoms: F with I, 0.04 to 1.01; Cr with Lu, 0.94 to 1.59.
In S5, in a cell of 40 atoms: F with I, 0.19 to 1.00; Cr with Lu, 1.16 to 1.54.
In S6, in a cell of 40 atoms: F with I, 0.01 to 1.13; Cr with Lu, 0.91 to 1.60.
In S7, in a cell of 40 atoms: F with I, 0.18 to 0.95; Cr with Lu, 0.79 to 1.39.
In S8, in a cell of 40 atoms: F with I, -0.22 to 0.96; Cr with Lu, 1.13 to 1.25.
In S9, in a cell of 40 atoms: F with I, 0.02 to 0.90; Cr with Lu, 0.78 to 1.55.
In S10, in a cell of 40 atoms: F with I, 0.02 to 0.96; Cr with Lu, 0.90 to 1.46.
In S11, in a cell of 40 atoms: F with I, 0.00 to 0.83; Cr with Lu, 0.99 to 1.51.
In S12, in a cell of 40 atoms: F with I, 0.07 to 1.00; Cr with Lu, 1.01 to 1.55.
In S13, in a cell of 40 atoms: F with I, 0.07 to 0.91; Cr with Lu, 0.65 to 1.45.

## Competing phases

55 phases of these elements were relaxed in the same potential. They are known or predicted structures, some with an element swapped. The lowest mixture of them with the composition Lu2Cr3I12F3, by shares of the atoms, with formation energies in eV per atom:
0.6000 of CrI3 (R-3), -0.5813
0.2000 of LuF3 (Pnma), -4.3904
0.2000 of LuI3 (R-3), -1.5888
The mixture's formation energy is -1.5446 and that of the lowest state of Lu2Cr3I12F3 is -1.4777 eV per atom, so the crystal lies 66.9 meV/atom above the mixture at 0 K, without zero-point energy. At 0 K in this potential, Lu2Cr3I12F3 is unstable against decomposition into CrI3, LuF3 and LuI3. A competing phase that the list lacks would raise that height.

Other phases, with the space group that each started in, its formation energy in eV per atom and its height in meV per atom above that mixture's plane, which isn't unique, as the mixture has fewer phases than elements:
CrI2 (Cmc21) -0.565, 0
CrI2 (C2/m) -0.564, +1
CrI3 (C2/m) -0.580, +1
CrI3 (P3112) -0.580, +1
CrI2 (P63mc) -0.552, +13
LuF3 (P-3c1) -4.344, +46
LuF3 (P63cm) -4.342, +48
LuF3 (Pm-3m) -4.316, +74
LuCrF6 (Fm-3m) -3.622, +265
CrF2 (P21/c) -2.639, +417
CrF2 (Pbcn) -2.631, +425
Cr (Im-3m) 0.000, +436
Cr2F5 (C2/c) -2.794, +448
CrF2 (P42/mnm) -2.607, +449
CrF3 (R-3c) -2.918, +465
CrF3 (Pnma) -2.913, +470
CrF3 (P4/mbm) -2.895, +488
Cr (Pm-3n) 0.131, +567
LuCrF7 (P21/c) -3.313, +627
I2 (Cmce) 0.000, +630
I2 (Immm) 0.119, +748
I2 (I4/mmm) 0.141, +771
Cr (Cmcm) 0.366, +802
Cr2F7 (P21) -2.637, +855
Cr2F7 (Imma) -2.610, +882
Cr2F7 (C2/c) -2.530, +962
CrF4 (C2/c) -2.418, +1162
CrF4 (P212121) -2.416, +1164
CrF4 (P42/mnm) -2.408, +1171
CrF4 (I41/a) -2.407, +1172
CrF5 (Pbcm) -2.043, +1668
CrF5 (P212121) -2.037, +1673
CrF5 (P21) -2.034, +1676
CrF5 (Pnma) -2.031, +1679
CrF6 (R-3) -1.706, +2098
CrF6 (Pnma) -1.706, +2098
IF3 (Pnma) -1.315, +2116
CrF6 (Im-3m) -1.679, +2125
IF5 (C2/c) -1.530, +2212
IF5 (Cmc21) -1.515, +2228
IF6 (Pnma) -1.299, +2533
IF7 (Aea2) -1.267, +2631
IF7 (P2221) -1.255, +2643
F2 (C2/c) 0.000, +4365
F2 (Cmce) 0.001, +4366
F2 (C2/m) 0.002, +4367
Lu (P63/mmc) 0.000, +4466
Lu (R-3m) 0.016, +4482
Lu (Im-3m) 0.119, +4585

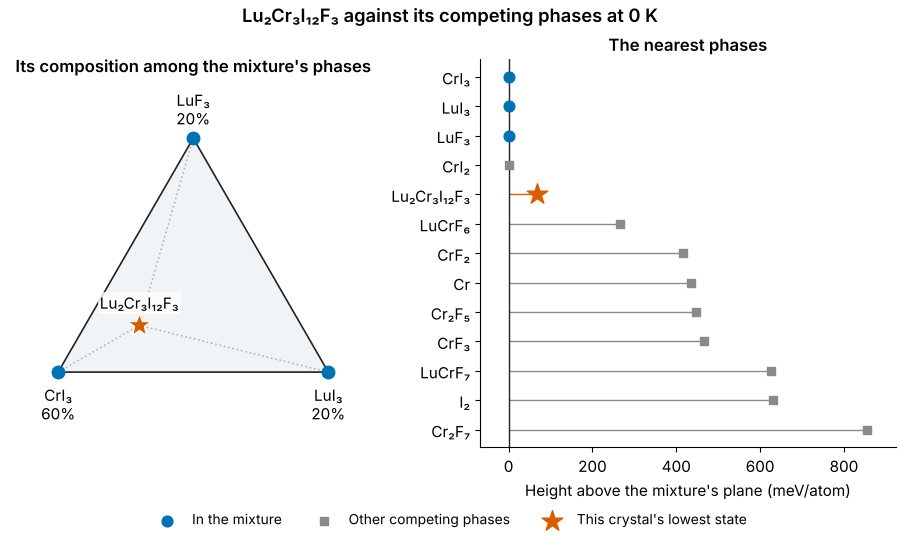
At 0 K the lowest state of Lu2Cr3I12F3 lies 66.9 meV/atom above the lowest mixture of the competing phases that were tried, which by shares of the atoms is 60% CrI3, 20% LuI3 and 20% LuF3. On the right, the lowest form of each nearby phase is set against a plane through the mixture's energies. With fewer phases than elements that plane isn't unique, so the other phases' heights depend on its choice.

## The polymorphs against temperature

A polymorph is one ordered structure, or one framework with all its orderings, and states of nearly the same structure count as one. Its free energy is its static energy, with the free energy of its own orderings if it has any, plus harmonic vibrations, which for a framework are interpolated between those of up to three orderings. The symmetry copies of a framework's lowest ordering don't count as entropy in it. Polymorphs don't mix: at each temperature the crystal takes the one of lowest free energy. The harmonic estimate flatters floppy frameworks, above all when hot, and knows nothing of melting. Orderings are worked out for only a few frameworks at most, so any other polymorph has no entropy of mixing, and its free energy is an upper bound.

The polymorphs in order of free energy at 300 K, with the space group (at a tolerance of its own, so it can differ from the other tables') and the volume in Å³/atom of the lowest state, and the energy in meV per atom above the products: static, and then the free energy at 100, 300, 600 and 900 K:
S1, C2/m, 33.57: +66.9; +65.0, +62.0, +57.3, +52.6
S2, P-1, 33.85: +69.4; +67.6, +65.0, +60.8, +56.6
S3, P-1, 34.15: +71.1; +69.2, +66.3, +61.7, +57.0
S6, P1, 33.87: +72.0; +70.1, +67.2, +62.7, +58.1
S4, P1, 33.92: +71.9; +70.0, +67.2, +62.8, +58.4
S7, P1, 33.89: +72.3; +70.3, +67.4, +62.7, +57.9
S8, Cm, 33.82: +72.3; +70.4, +67.5, +62.8, +58.0
S13, P1, 33.78: +72.9; +70.8, +67.5, +62.2, +57.0
S5, P1, 33.84: +72.0; +70.2, +67.5, +63.2, +58.9
S15, Cm, 33.87: +73.0; +71.0, +67.7, +62.5, +57.2
S10, P1, 33.95: +72.5; +70.6, +67.7, +63.2, +58.6
S9, P1, 33.84: +72.3; +70.5, +67.8, +63.5, +59.2
S18, P1, 33.79: +73.4; +71.4, +68.4, +63.6, +58.8
S20, C2/m, 33.80: +73.6; +71.5, +68.5, +63.7, +58.9
S699, P-1, 30.35: +92.7; +91.1, +89.9, +87.5, +85.0
S1450, P1, 35.77: +101.3; +98.7, +94.7, +88.3, +81.9 (vibrations borrowed from the most alike state)

Would Lu2Cr3I12F3 split into other compounds? At each temperature in K, its lowest polymorph, that polymorph's free energy in meV per atom above the products', so that it splits where this is positive, and the reaction:
0 (static): S1, +66.9; Lu2Cr3I12F3 → 3 CrI3 + LuF3 + LuI3
100: S1, +65.0; Lu2Cr3I12F3 → 3 CrI3 + LuF3 + LuI3
200: S1, +63.5; Lu2Cr3I12F3 → 3 CrI3 + LuF3 + LuI3
300: S1, +62.0; Lu2Cr3I12F3 → 3 CrI3 + LuF3 + LuI3
450: S1, +59.7; Lu2Cr3I12F3 → 3 CrI3 + LuF3 + LuI3
600: S1, +57.3; Lu2Cr3I12F3 → 3 CrI3 + LuF3 + LuI3
750: S1, +55.0; Lu2Cr3I12F3 → 3 CrI3 + LuF3 + LuI3
900: S1, +52.6; Lu2Cr3I12F3 → 3 CrI3 + LuF3 + LuI3

In this potential, at 100, 200, 300, 450, 600, 750 and 900 K Lu2Cr3I12F3 is unstable, and would split into CrI3, LuF3 and LuI3. The products are the lowest mixture of the competing phases at each temperature, as ordered harmonic solids or ideal gases at 1 bar. There are no liquids, so a temperature at which a gas appears is rough. They form no solid solutions, which flatters a hot crystal. Nothing here says how fast it would split. Among the products at 0 K, CrI3, LuF3 and LuI3 came from a known structure with an element swapped.

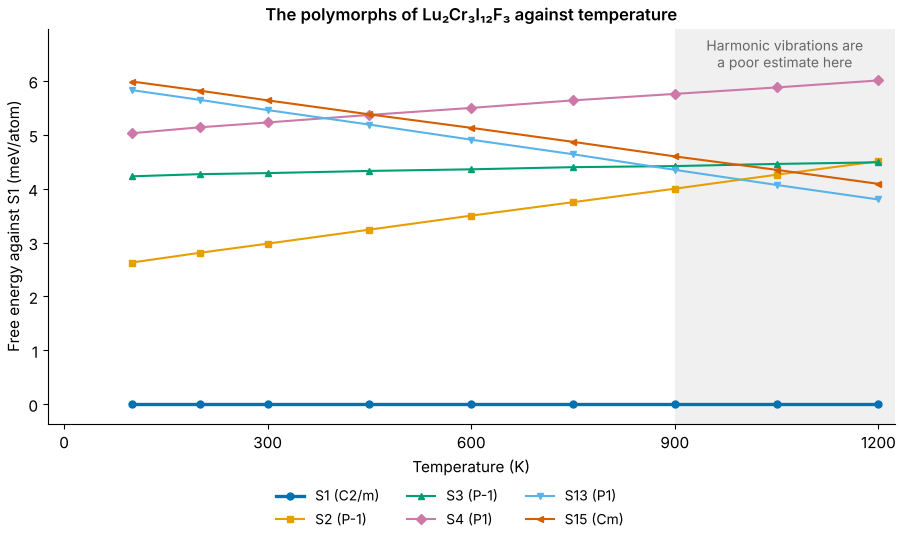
The free energies of the 6 polymorphs that come nearest to the lowest at some temperature up to 900 K, each with harmonic vibrations and any orderings of its own. The lowest is S1 from 100 to 900 K. The next is S2 at 300 K, 3.0 meV/atom higher, and S2 at 900 K, 4.0 meV/atom higher.

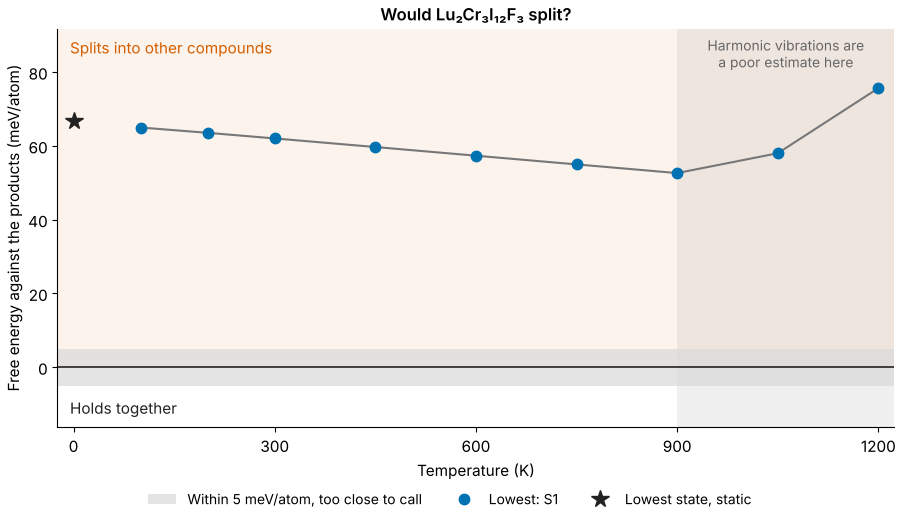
The free energy of the lowest polymorph against the lowest products at each temperature, in the learned potential with harmonic vibrations on both sides. It lies at +62.0 meV/atom at 300 K and +52.6 at 900 K. The products are CrI3, LuF3 and LuI3 at 300 K, and the same at 900 K. By 1200 K they are CrI2, LuF3, LuI3 and I2 gas. They form no solid solutions, and nothing is allowed to melt.
